# Photoelasticity: BaEuZnBr6, polymorph S267

The nominal charges in BaEuZnBr6 are Ba +2, Eu +2, Zn +2 and Br -1.

The modes are from r²SCAN+rVV10 with a Hubbard U of 2.84 eV on Eu, and the response to a field from HSE06, in our DFT code. The log of the vibrations tells of the spins and the U.

A strain changes the refractive indices. The photoelastic tensor p is the slope of the inverse of ε∞ against the strain.

The relaxed cell was strained in each of the six ways, in both senses, with the atoms held at their fractional places. The stress in GPa, positive in tension, and the forces in eV/Å are from r²SCAN+rVV10 with a Hubbard U of 2.84 eV on Eu on a mesh of 4×4×3 k-points. ε∞ is from HSE06 on a mesh of 2×2×2. Shears are engineering strains, and tensors are listed as xx, yy, zz, yz, xz and xy. Our DFT code returned:

```
strain xx +1%
stress 0.5826 0.2387 0.1984 -0.0277 -0.0095 0.0114
ε∞ 3.236224 3.233815 3.256453 -0.029106 0.014678 0.038694
Zn1 -0.04587 -0.05347 0.03895
Zn2 0.02999 0.03567 -0.05801
Br1 -0.01993 -0.00215 -0.00387
Br2 0.01459 0.00424 0.00819
Br3 0.00542 0.00361 0.00185
Br4 0.00156 -0.00249 -0.00224
Br5 0.12820 0.02941 -0.02159
Br6 -0.10595 -0.02648 0.02685
Br7 0.01038 -0.00140 -0.01518
Br8 0.01056 0.00129 -0.01578
Br9 0.07844 -0.03026 0.01260
Br10 -0.07385 0.04378 -0.00200
Br11 -0.00277 0.01399 -0.01535
Br12 0.00338 -0.01405 0.01384
Ba1 -0.02007 0.00469 0.00305
Ba2 -0.01605 -0.00834 0.00068
Eu1 0.00391 0.00996 0.01627
Eu2 -0.00190 -0.00798 0.01174

strain xx -1%
stress -0.6164 -0.2457 -0.2104 0.0314 0.0107 -0.0139
ε∞ 3.266421 3.272446 3.295761 -0.028544 0.015900 0.039391
Zn1 0.05537 0.06231 -0.04466
Zn2 -0.03748 -0.04135 0.06078
Br1 0.02209 0.00318 0.00385
Br2 -0.01536 -0.00388 -0.00620
Br3 -0.00634 -0.00214 -0.00607
Br4 -0.00370 0.00145 0.00021
Br5 -0.13898 -0.03431 0.02517
Br6 0.11353 0.03038 -0.02998
Br7 -0.01222 0.00242 0.01550
Br8 -0.01281 -0.00249 0.01495
Br9 -0.08099 0.03171 -0.01316
Br10 0.07650 -0.04687 0.00273
Br11 0.00675 -0.01376 0.01588
Br12 -0.00462 0.01347 -0.01325
Ba1 0.02263 -0.00662 -0.00125
Ba2 0.01723 0.00956 0.00162
Eu1 -0.00419 -0.01157 -0.01440
Eu2 0.00255 0.00849 -0.01171

strain yy +1%
stress 0.2380 0.5752 0.2104 -0.0007 0.0156 0.0198
ε∞ 3.231855 3.238070 3.255702 -0.028520 0.015927 0.038652
Zn1 0.05059 0.03619 0.03988
Zn2 -0.04455 -0.03174 -0.04489
Br1 0.01141 0.02108 -0.01060
Br2 -0.00571 -0.00984 0.00751
Br3 -0.00604 0.01878 -0.00550
Br4 -0.00541 -0.01670 -0.00477
Br5 0.01244 -0.00181 0.01168
Br6 -0.00225 -0.00422 -0.00522
Br7 -0.00478 -0.01175 0.00419
Br8 -0.00381 0.01493 0.00848
Br9 0.03982 -0.06258 0.01479
Br10 -0.04505 0.07410 -0.00444
Br11 0.03770 0.10210 0.00022
Br12 -0.02768 -0.11842 -0.00980
Ba1 0.01062 0.02329 0.00049
Ba2 0.00569 -0.01905 0.00257
Eu1 -0.01765 -0.00529 -0.00417
Eu2 -0.00537 -0.00906 -0.00041

strain yy -1%
stress -0.2463 -0.6065 -0.2225 0.0000 -0.0178 -0.0236
ε∞ 3.270749 3.268241 3.296526 -0.029169 0.014601 0.039435
Zn1 -0.05625 -0.04239 -0.04502
Zn2 0.04928 0.03837 0.04581
Br1 -0.01219 -0.02176 0.01041
Br2 0.00621 0.01076 -0.00539
Br3 0.00629 -0.01942 0.00213
Br4 0.00441 0.01765 0.00346
Br5 -0.01235 0.00244 -0.01227
Br6 0.00113 0.00261 0.00604
Br7 0.00577 0.01096 -0.00476
Br8 0.00443 -0.01453 -0.01043
Br9 -0.04049 0.06588 -0.01511
Br10 0.04684 -0.07808 0.00514
Br11 -0.04044 -0.11080 -0.00219
Br12 0.03159 0.12822 0.01379
Ba1 -0.01109 -0.02672 0.00099
Ba2 -0.00710 0.02151 -0.00026
Eu1 0.01864 0.00540 0.00725
Eu2 0.00535 0.00989 0.00041

strain zz +1%
stress 0.2017 0.2137 0.5676 -0.0012 0.0051 0.0016
ε∞ 3.231198 3.232253 3.260393 -0.028558 0.015300 0.039583
Zn1 -0.00336 -0.00226 -0.06965
Zn2 -0.00024 0.00292 0.08980
Br1 -0.01058 0.02317 0.09486
Br2 0.00751 -0.01049 -0.12861
Br3 0.00244 0.00970 0.02148
Br4 0.00228 -0.00902 0.01458
Br5 0.01538 0.00235 0.00482
Br6 -0.02213 -0.00928 0.00721
Br7 0.00193 -0.01501 0.02435
Br8 -0.00033 0.01703 0.02360
Br9 0.01413 -0.01346 0.01409
Br10 -0.02161 0.02077 0.00087
Br11 0.00643 0.00510 -0.01425
Br12 -0.00021 -0.01531 0.00552
Ba1 -0.00556 0.00464 0.01168
Ba2 -0.00291 -0.00137 0.01278
Eu1 0.01147 -0.00745 -0.05846
Eu2 0.00538 -0.00203 -0.05467

strain zz -1%
stress -0.2069 -0.2192 -0.6068 0.0014 -0.0057 0.0003
ε∞ 3.271413 3.274074 3.292010 -0.029102 0.015237 0.038468
Zn1 0.00470 0.00494 0.08378
Zn2 -0.00078 -0.00419 -0.10916
Br1 0.01078 -0.02416 -0.11142
Br2 -0.00757 0.01153 0.14907
Br3 -0.00302 -0.00931 -0.02619
Br4 -0.00436 0.00924 -0.01746
Br5 -0.01544 -0.00313 -0.00547
Br6 0.02241 0.01026 -0.00700
Br7 -0.00185 0.01753 -0.02894
Br8 0.00026 -0.01996 -0.02887
Br9 -0.01307 0.01381 -0.01451
Br10 0.02187 -0.02218 -0.00058
Br11 -0.00472 -0.00421 0.01476
Br12 0.00017 0.01495 -0.00451
Ba1 0.00581 -0.00577 -0.00987
Ba2 0.00283 0.00165 -0.01030
Eu1 -0.01125 0.00888 0.06662
Eu2 -0.00680 0.00010 0.06003

strain yz +2%
stress -0.0659 -0.0121 -0.0177 0.3703 -0.0113 0.0290
ε∞ 3.249552 3.251700 3.275705 -0.033455 0.016327 0.040396
Zn1 0.01278 0.09902 -0.00957
Zn2 -0.00981 -0.08871 0.02284
Br1 -0.02263 -0.02546 0.04226
Br2 0.02244 0.01357 -0.01528
Br3 -0.03723 -0.00010 0.01647
Br4 0.03540 -0.00514 -0.02116
Br5 -0.03847 0.02000 0.00056
Br6 0.04710 -0.00638 -0.01858
Br7 0.05359 0.00046 -0.04319
Br8 -0.04508 0.00824 0.03872
Br9 -0.07710 0.03508 -0.02923
Br10 0.06256 -0.02240 0.03797
Br11 0.04732 0.01084 -0.00346
Br12 -0.04220 -0.03556 -0.02443
Ba1 0.00131 -0.00123 0.00655
Ba2 -0.01924 0.01576 -0.00341
Eu1 0.02459 -0.00794 -0.03683
Eu2 -0.01533 -0.01004 0.03979

strain yz -2%
stress 0.0520 -0.0105 -0.0124 -0.3699 0.0138 -0.0273
ε∞ 3.253006 3.254417 3.276535 -0.024105 0.014260 0.037652
Zn1 -0.01469 -0.09815 0.00830
Zn2 0.01238 0.08785 -0.02403
Br1 0.02020 0.02116 -0.04225
Br2 -0.02035 -0.00949 0.01552
Br3 0.03749 -0.00136 -0.02128
Br4 -0.03686 0.00686 0.01815
Br5 0.03841 -0.01825 -0.00266
Br6 -0.04784 0.00658 0.02007
Br7 -0.04999 0.00179 0.03754
Br8 0.04810 -0.01151 -0.04623
Br9 0.07489 -0.03305 0.02852
Br10 -0.06177 0.01828 -0.03902
Br11 -0.04913 -0.00980 0.00377
Br12 0.04474 0.03598 0.02371
Ba1 -0.00281 -0.00292 -0.00366
Ba2 0.01748 -0.01323 0.00595
Eu1 -0.02389 0.00884 0.04816
Eu2 0.01364 0.01043 -0.03057

strain xz +2%
stress -0.0324 0.0271 -0.0016 -0.0108 0.3431 -0.0461
ε∞ 3.250479 3.255671 3.276175 -0.027779 0.011724 0.038789
Zn1 0.10784 0.01835 -0.00808
Zn2 -0.12072 -0.01820 -0.00036
Br1 -0.01672 -0.02277 -0.01450
Br2 0.01101 0.02199 0.01095
Br3 0.01183 -0.03161 -0.00221
Br4 -0.00099 0.03224 0.00812
Br5 -0.05596 -0.04059 0.02461
Br6 0.06557 0.04915 -0.04031
Br7 -0.03640 0.05348 0.00018
Br8 -0.03433 -0.05096 -0.00522
Br9 0.02753 -0.07168 0.02333
Br10 -0.01539 0.05855 -0.04002
Br11 -0.02367 0.04990 0.00487
Br12 0.01849 -0.04298 0.00097
Ba1 0.01148 -0.02174 0.00014
Ba2 0.00186 0.00531 -0.01013
Eu1 0.02091 0.03821 0.01868
Eu2 0.02764 -0.02666 0.02900

strain xz -2%
stress 0.0077 -0.0397 -0.0232 0.0143 -0.3461 0.0475
ε∞ 3.251925 3.250554 3.275952 -0.029935 0.018812 0.039258
Zn1 -0.10524 -0.01336 0.00681
Zn2 0.11645 0.01213 0.00086
Br1 0.02071 0.02444 0.01447
Br2 -0.01476 -0.02276 -0.01011
Br3 -0.01243 0.03492 -0.00334
Br4 -0.00048 -0.03513 -0.01100
Br5 0.05358 0.03712 -0.02597
Br6 -0.06226 -0.04455 0.03855
Br7 0.03403 -0.05186 0.00073
Br8 0.03241 0.04920 0.00507
Br9 -0.03108 0.07445 -0.02419
Br10 0.01811 -0.06042 0.03842
Br11 0.02837 -0.04992 -0.00298
Br12 -0.02201 0.04326 -0.00165
Ba1 -0.00897 0.02065 0.00132
Ba2 0.00007 -0.00472 0.01308
Eu1 -0.01941 -0.04357 -0.01322
Eu2 -0.02706 0.03010 -0.02686

strain xy +2%
stress 0.0107 0.0289 -0.0091 0.0302 -0.0470 0.4091
ε∞ 3.250610 3.252211 3.278012 -0.027529 0.014507 0.033492
Zn1 -0.08741 0.08133 -0.01785
Zn2 0.03823 -0.05627 0.01994
Br1 -0.00972 0.03491 -0.01072
Br2 0.01669 -0.02053 0.00536
Br3 -0.00225 -0.00787 -0.03156
Br4 0.00135 -0.00723 0.02732
Br5 0.04942 0.03232 -0.02906
Br6 -0.04365 -0.01109 0.03893
Br7 -0.01002 -0.01641 0.05045
Br8 0.01041 -0.01717 -0.04623
Br9 -0.04167 0.05396 -0.06979
Br10 0.08279 -0.07773 0.06032
Br11 0.02630 0.06220 0.04058
Br12 -0.03829 -0.04771 -0.03443
Ba1 0.01425 0.01353 -0.01058
Ba2 -0.01498 0.02289 -0.00698
Eu1 0.02915 -0.02319 0.02198
Eu2 -0.02061 -0.01596 -0.00771

strain xy -2%
stress -0.0394 -0.0575 -0.0116 -0.0263 0.0467 -0.4078
ε∞ 3.251208 3.253270 3.274213 -0.030155 0.015990 0.044560
Zn1 0.08335 -0.07456 0.00948
Zn2 -0.03560 0.05602 -0.01478
Br1 0.00813 -0.03565 0.01159
Br2 -0.01579 0.02066 -0.00470
Br3 0.00072 0.00869 0.02769
Br4 -0.00379 0.00677 -0.02874
Br5 -0.05454 -0.03445 0.02900
Br6 0.04594 0.01358 -0.03813
Br7 0.00927 0.01693 -0.04875
Br8 -0.01114 0.01594 0.04667
Br9 0.03605 -0.05052 0.06878
Br10 -0.07510 0.06924 -0.05700
Br11 -0.02773 -0.06725 -0.04052
Br12 0.03956 0.05224 0.03536
Ba1 -0.01206 -0.01725 0.01150
Ba2 0.01613 -0.02067 0.00902
Eu1 -0.02522 0.02339 -0.02153
Eu2 0.02182 0.01690 0.00508
```

For the strain xx, ε∞ xx has the slope (3.236224 − 3.266421)/0.02 = -1.5098. The slope of the inverse is −ε∞⁻¹ (slope) ε∞⁻¹. Here and for the indices, ε∞ is the unstrained one of the permittivity's run, from a mesh of 3×3×2, whose xx, yy, zz, yz, xz and xy are 3.2769, 3.2769, 3.2801, -0.0272, 0.0160, 0.0405. With the light's pairs xx, yy, zz, yz, xz and xy as rows and the strains as columns, and averaged over the symmetry, p with the atoms held is:

```
 0.141   0.181   0.187   0.008   0.003   0.001
 0.180   0.140   0.195   0.007  -0.012   0.002
 0.183   0.190   0.147   0.002  -0.001  -0.009
 0.006   0.000   0.000   0.022  -0.005  -0.006
 0.004  -0.008  -0.002  -0.005   0.017   0.004
-0.001   0.000  -0.010  -0.007   0.001   0.026
```

The strain's forces shift the atoms by the inverse of the force constants times those forces, and the Raman tensors turn the shifts into a further change of ε∞, 4π/V times their product. That adds:

```
 0.056   0.042   0.055  -0.008  -0.004   0.004
 0.052   0.059   0.052  -0.002   0.000  -0.003
 0.031   0.028   0.035   0.006  -0.003  -0.005
 0.006  -0.003  -0.004  -0.027   0.001   0.014
-0.001  -0.003   0.005   0.003  -0.020  -0.012
-0.005  -0.005   0.004   0.014  -0.006  -0.014
```

So the whole tensor is:

```
 0.197   0.223   0.243   0.000  -0.001   0.005
 0.232   0.200   0.247   0.005  -0.012  -0.001
 0.213   0.218   0.182   0.009  -0.004  -0.014
 0.011  -0.003  -0.004  -0.005  -0.004   0.008
 0.003  -0.011   0.003  -0.002  -0.004  -0.008
-0.006  -0.006  -0.006   0.008  -0.005   0.012
```

The strain zz was repeated from a mesh of 3×3×2, which returned these values of ε∞ for its two senses:

```
3.256894 3.256024 3.264537 -0.026962 0.016019 0.041071
3.297585 3.298414 3.296522 -0.027416 0.015999 0.039946
```

Its largest entry is p₂₃ = 0.247. The tests of the frequencies move the ions' part by up to 0.0000, and an error of 4% in every Raman tensor, half of the largest change that the finer mesh made in a tensor's square, by up to 0.0022. That repeat moves its column by up to 0.0027. In quadrature, and rounded up, that is ±0.004. The cutoff and the size of the strains weren't tested.

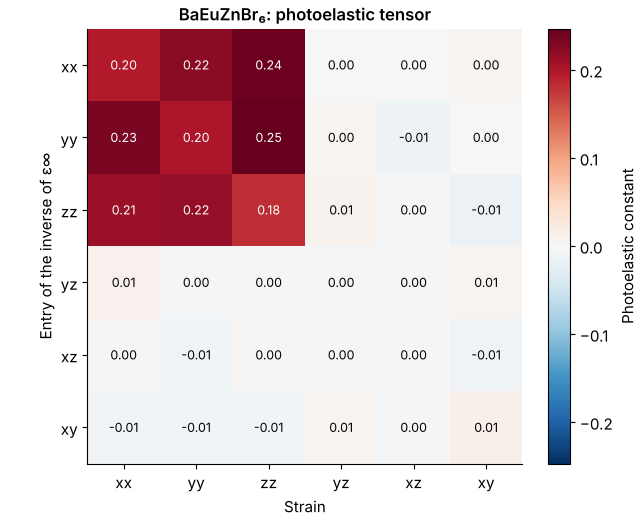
The photoelastic constants of polymorph S267 of BaEuZnBr6, with the atoms free: the change of each entry of the inverse of ε∞ for each strain.

The same stresses and forces give the elastic constants in GPa, with the atoms free:

```
39.7  20.2  17.1   0.1   0.6   2.1
20.2  36.6  18.6   0.5   0.2   2.4
17.1  18.6  33.5  -2.0   2.8   1.0
 0.1   0.5  -2.0   9.3  -0.1   0.7
 0.6   0.2   2.8  -0.1   9.3  -0.2
 2.1   2.4   1.0   0.7  -0.2  12.7
```

Their inverse gives the strains for a pressure of 1 GPa as -1.1649, -1.2080, -1.8151, -0.3404, 0.6525, 0.5849%. Through p, ε∞ then changes by 0.10061, 0.10403 and 0.09206 along x, y and z, and over 2n that is 0.02779, 0.02873 and 0.02541 in the index for each GPa.

Sound bends light in proportion to n⁶p²/ρv³. The density ρ is 4686 kg/m³, and the speed v of a compression along each axis, taken as √(C/ρ) with that axis's own constant, is 2909, 2793 and 2672 m/s. With the light's polarisation as rows and the sound's direction as columns, the figures in 10⁻¹⁵ s³/kg are:

```
11.78  17.16  23.21
16.37  13.75  24.01
13.92  16.37  13.08
```

That leaves out the coupling to shear waves along an axis of low symmetry.

The error bars are numerical, and rounded up. They leave out the functional's own error, which is usually the larger, and all effects of temperature.

```
Our DFT code, r²SCAN+rVV10+U with spin, the stress and forces of a strained cell: 18 atoms (P1 at rest), 4×4×3 k-points, 500 eV, 13 s (median of 12 runs) on one NVIDIA GB200 GPU
Our DFT code, HSE06 with spin, ε∞ of a strained cell: 18 atoms (P1 at rest), 2×2×2 k-points, 500 eV, 51 s (median of 12 runs) on one NVIDIA GB200 GPU
Our DFT code, HSE06 with spin, ε∞ of a strained cell, from a finer mesh: 18 atoms (P1 at rest), 3×3×2 k-points, 500 eV, 89 s (median of 2 runs) on one NVIDIA GB200 GPU
```
